# Isotope shifts of the vibrations: Ca2Mn2Al6Fe5HgO20, polymorph F1

The nominal charges in Ca2Mn2Al6Fe5HgO20 are Ca +2, Mn +3, Al +3, Fe +2, Hg +2 and O -2.

## Ordering F1-2 (P1)

It stands for 95% of the polymorph at 300 K. Its modes are its own, so what follows isn't averaged with other orderings.

The modes are from r²SCAN+rVV10 with a Hubbard U of 4.05 eV on Fe and 3.64 eV on Mn, in our DFT code. The log of the vibrations tells of the spins and the U.

Changing an isotope changes the masses and leaves the force constants alone, so the shifts show which atoms each line belongs to. The dynamical matrix was built again from the force constants that were calculated for the vibrations at Γ, with each of the elements below in turn given another mass, and modes were paired by the overlap of their eigenvectors. A star marks a pair whose squared overlap is under 0.7, where the new mass mixes neighbouring modes and the shift means little. The masses are physical constants.

| Element | Usual mass (amu) | Substituted mass (amu) |
| --- | --- | --- |
| O | 15.999 | 17.999 |
| Ca | 40.078 | 43.955 |
| Fe | 55.845 | 56.935 |

| cm⁻¹ | Symmetry | O's share (%), and shift with ¹⁸O (cm⁻¹) | Ca's share (%), and shift with ⁴⁴Ca (cm⁻¹) | Fe's share (%), and shift with ⁵⁷Fe (cm⁻¹) |
| --- | --- | --- | --- | --- |
| 46.9 | A | 9, -0.25 | 1, -0.03 | 9, -0.04 |
| 51.7 | A | 10, -0.32 | 3, -0.08 | 10, -0.05 |
| 66.6 | A | 30, -1.28 | 9, -0.30 | 29, -0.19 |
| 67.8 | A | 13, -0.48 | 14, -0.44 | 19, -0.13 |
| 73.9 | A | 35, -1.58 | 4, -0.16 | 32, -0.23 |
| 91.0 | A | 18, -1.02 | 12, -0.54 | 42, -0.37 |
| 97.9 | A | 17, -1.04 | 13, -0.72 | 48, -0.46 |
| 106.6 | A | 57, -3.74 | 18, -0.33* | 9, -0.09 |
| 108.4 | A | 15, -0.80 | 63, -3.61* | 12, -0.12 |
| 126.1 | A | 9, -0.68 | 75, -4.32 | 5, -0.06 |
| 133.4 | A | 11, -0.93 | 0, -0.02 | 88, -1.13 |
| 152.6 | A | 37, -3.62 | 24, -2.23 | 30, -0.45 |
| 153.9 | A | 31, -3.04 | 32, -1.96 | 25, -0.37 |
| 162.6 | A | 23, -2.31 | 17, -1.44 | 13, -0.21 |
| 166.1 | A | 38, -3.99 | 3, -0.28 | 23, -0.37 |
| 167.2 | A | 26, -2.50 | 7, -0.57 | 30, -0.49 |
| 176.5 | A | 24, -2.62 | 10, -1.05 | 47, -0.84 |
| 179.1 | A | 20, -3.66* | 27, -2.16 | 40, -0.66 |
| 181.3 | A | 39, -2.52* | 18, -2.16* | 25, -0.46 |
| 183.9 | A | 19, -1.95 | 33, -1.83* | 31, -0.54 |
| 192.6 | A | 21, -2.45 | 12, -1.19 | 27, -0.50 |
| 196.9 | A | 14, -1.75 | 10, -1.02 | 36, -0.68 |
| 198.0 | A | 17, -1.90 | 6, -0.29 | 28, -0.53 |
| 199.6 | A | 18, -2.21 | 13, -1.00 | 22, -0.42 |
| 204.7 | A | 27, -3.44 | 1, -0.08 | 19, -0.37 |
| 211.8 | A | 10, -1.36 | 5, -0.48 | 36, -0.75 |
| 218.7 | A | 29, -3.93 | 10, -1.13 | 34, -0.71 |
| 226.7 | A | 35, -4.74 | 12, -1.34 | 23, -0.51 |
| 229.6 | A | 42, -5.83 | 8, -0.64 | 15, -0.32 |
| 236.5 | A | 42, -5.80 | 7, -0.75 | 27, -0.62 |
| 242.7 | A | 54, -7.83 | 3, -0.36 | 5, -0.12 |
| 246.4 | A | 33, -4.65 | 6, -0.66 | 18, -0.41 |
| 255.9 | A | 41, -6.37 | 18, -1.90 | 17, -0.42 |
| 262.9 | A | 54, -8.75 | 9, -1.04 | 12, -0.29 |
| 275.0 | A | 52, -7.98 | 17, -2.02 | 14, -0.37 |
| 283.9 | A | 39, -6.44 | 4, -0.63 | 19, -0.52 |
| 291.5 | A | 42, -6.94 | 11, -1.72 | 27, -0.82 |
| 295.6 | A | 38, -7.09 | 11, -1.01 | 29, -0.76 |
| 310.7 | A | 91, -16.36 | 0, -0.05 | 5, -0.15 |
| 316.0 | A | 63, -11.55 | 1, -0.10 | 16, -0.48 |
| 323.7 | A | 87, -16.31 | 0, -0.05 | 10, -0.32 |
| 330.4 | A | 53, -10.68 | 1, -0.08 | 16, -0.49 |
| 336.6 | A | 60, -12.41 | 1, -0.09 | 20, -0.66 |
| 338.2 | A | 44, -9.80 | 2, -0.31 | 17, -0.55 |
| 341.3 | A | 49, -10.85 | 1, -0.09 | 14, -0.45 |
| 349.3 | A | 70, -12.88 | 1, -0.20 | 10, -0.34 |
| 355.1 | A | 73, -15.40 | 2, -0.31 | 6, -0.21 |
| 361.5 | A | 94, -19.30 | 1, -0.20 | 2, -0.08 |
| 366.3 | A | 65, -13.70 | 5, -0.82 | 8, -0.26 |
| 379.8 | A | 80, -18.48 | 1, -0.10 | 10, -0.37 |
| 381.6 | A | 84, -18.65 | 0, -0.07 | 5, -0.18 |
| 383.6 | A | 77, -15.26* | 0, -0.03 | 5, -0.17 |
| 385.8 | A | 70, -15.32* | 4, -0.54 | 7, -0.27 |
| 388.6 | A | 83, -19.17* | 0, -0.02 | 6, -0.24 |
| 395.6 | A | 75, -18.21 | 0, -0.06 | 12, 0.07* |
| 396.7 | A | 42, -12.20* | 0, -0.04 | 44, -2.23* |
| 404.0 | A | 66, -14.49 | 1, -0.16 | 14, -0.56 |
| 407.7 | A | 79, -14.71* | 0, -0.02 | 15, -0.57 |
| 415.0 | A | 72, -17.55 | 0, -0.05 | 10, -0.40 |
| 418.4 | A | 77, -18.72 | 1, -0.09 | 8, -0.29 |
| 426.8 | A | 74, -18.20 | 0, -0.04 | 7, -0.29 |
| 432.7 | A | 61, -15.45 | 0, -0.06 | 15, -0.61 |
| 439.9 | A | 67, -16.52 | 0, -0.04 | 4, -0.18 |
| 446.7 | A | 48, -11.47* | 0, -0.03 | 12, -0.53 |
| 449.8 | A | 56, -17.92* | 0, -0.08 | 6, -0.27 |
| 453.4 | A | 60, -15.45* | 0, -0.06 | 9, -0.38 |
| 457.8 | A | 63, -15.16 | 0, -0.05 | 13, -0.56 |
| 467.5 | A | 76, -19.92 | 0, -0.02 | 5, -0.20 |
| 471.6 | A | 49, -12.68 | 0, -0.08 | 26, -1.16 |
| 476.7 | A | 51, -14.98 | 0, -0.03 | 3, -0.15 |
| 484.8 | A | 54, -15.60 | 0, -0.07 | 6, -0.29 |
| 495.2 | A | 73, -22.28 | 0, -0.11 | 7, -0.31 |
| 499.9 | A | 84, -23.14 | 0, -0.02 | 3, -0.15 |
| 506.3 | A | 88, -24.19 | 0, -0.01 | 2, -0.09 |
| 519.5 | A | 77, -23.10 | 1, -0.21 | 3, -0.16 |
| 523.0 | A | 77, -22.31 | 0, -0.02 | 4, -0.19 |
| 528.1 | A | 79, -22.76 | 0, 0.00 | 3, -0.17 |
| 535.4 | A | 77, -24.59 | 0, -0.02 | 6, -0.29 |
| 547.1 | A | 80, -25.33 | 0, 0.00 | 5, -0.26 |
| 552.3 | A | 83, -26.46 | 0, -0.01 | 5, -0.24 |
| 563.7 | A | 37, -12.33* | 0, -0.04 | 8, -0.41 |
| 574.9 | A | 78, -26.40* | 0, 0.00 | 1, -0.08 |
| 585.8 | A | 63, -19.93 | 0, -0.03 | 2, -0.11 |
| 588.2 | A | 91, -29.66 | 0, 0.00 | 2, -0.11 |
| 588.4 | A | 92, -31.20 | 0, -0.01 | 2, -0.11 |
| 602.3 | A | 80, -28.63 | 0, -0.03 | 10, -0.56 |
| 606.8 | A | 83, -23.23* | 0, -0.05 | 4, -0.22 |
| 610.6 | A | 82, -31.90* | 0, -0.04 | 1, -0.07 |
| 615.7 | A | 91, -31.57 | 0, 0.00 | 0, -0.02 |
| 620.7 | A | 70, -23.19 | 0, -0.05 | 3, -0.16 |
| 635.4 | A | 58, -21.65 | 0, -0.03 | 1, -0.03 |
| 637.9 | A | 62, -21.71 | 0, -0.07 | 2, -0.13 |
| 658.1 | A | 67, -24.72 | 0, -0.02 | 1, -0.08 |
| 671.6 | A | 78, -29.83 | 0, -0.06 | 4, -0.25 |
| 692.3 | A | 71, -26.87 | 0, 0.00 | 0, -0.01 |
| 693.8 | A | 89, -34.58 | 0, 0.00 | 3, -0.21 |
| 703.4 | A | 69, -27.32* | 0, 0.00 | 0, 0.00 |
| 705.7 | A | 73, -28.21* | 0, -0.02 | 1, -0.04 |
| 718.8 | A | 68, -27.00 | 0, -0.01 | 0, -0.01 |
| 734.5 | A | 97, -40.53 | 0, 0.00 | 0, -0.03 |
| 742.2 | A | 85, -35.71 | 0, -0.02 | 1, -0.10 |
| 766.2 | A | 82, -34.54 | 0, -0.02 | 0, -0.01 |
| 784.1 | A | 82, -35.71 | 0, -0.04 | 2, -0.17 |
| 894.1 | A | 74, -37.24 | 0, -0.08 | 0, -0.03 |
| 948.5 | A | 77, -41.22 | 0, -0.06 | 0, -0.01 |

For a small change of mass, or a mode that the element dominates, and unless the mode mixes with a near one of its own symmetry, a shift is close to ω[√(1 − s(1 − m/m′)) − 1], where m and m′ are the two masses and s is the element's share of the kinetic energy. That is exact for a diatomic molecule, and for any mode to first order in the change of mass. For the mode at 948 cm⁻¹ (A) with ¹⁸O that is 948.5 × [√(1 − 0.771 × 0.1111) − 1] = -41.54 cm⁻¹, against -41.22 from the whole matrix. The shifts are harmonic, and leave out the change of volume and the disorder of a mixture of isotopes.

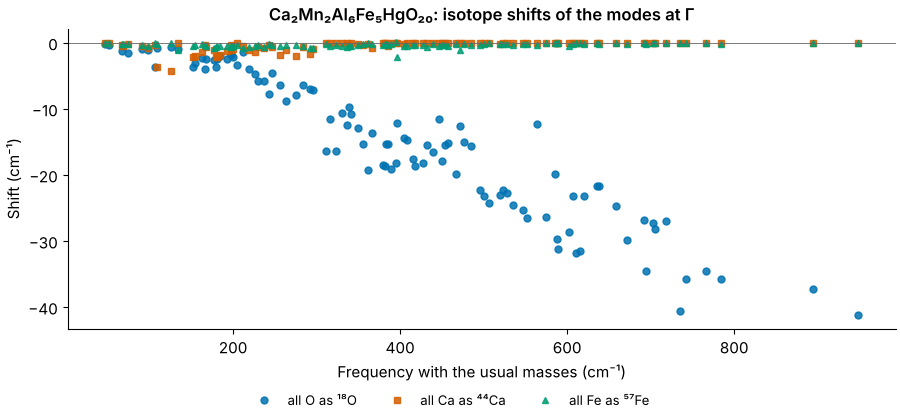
How far each real mode at Γ of ordering F1-2 (P1) moves when all atoms of one element are given another isotope's mass.
